# Infrared spectrum and reflectivity: In3Ag3N4O16, polymorph S10

The nominal charges in In3Ag3N4O16 are In +3, Ag +1, N +5 and O -2.

## The lines

A vibration absorbs infrared light if it moves charge. Its dipole p is the sum over the atoms of the Born charge times the mass-weighted eigenvector over the root of the mass. The modes are from r²SCAN+rVV10 and the Born charges from r²SCAN, both in our DFT code. A line's strength, averaged over directions, is 974.88 |p|² in km/mol of cells, with p in e/√amu. For the strongest, at 1395 cm⁻¹ (A), that is 974.88 × 2.72921 = 2660.6 km/mol, and the cell holds one formula unit.

| cm⁻¹ | µm | Symmetry | Strength (km/mol per formula unit) | Share of all (%) | Share along x, y, z (%) | Kinetic energy and motion |
| --- | --- | --- | --- | --- | --- | --- |
| 29.0 | 344.3 | A | 7.52 | 0.1 | 23 24 53 | Ag 79% |
| 35.1 | 284.6 | A | 59.7 | 0.4 | 1 1 99 | O 35%, In 31%, Ag 29% |
| 39.7 | 252.0 | A | 3.22 | 0.0 | 61 2 37 | Ag 57%, In 26%, O 15% |
| 42.3 | 236.4 | A | 9.04 | 0.1 | 40 0 60 | Ag 76%, O 19% |
| 46.6 | 214.8 | A | 3.10 | 0.0 | 64 36 0 | Ag 44%, In 29%, O 25% |
| 50.7 | 197.4 | A | 11.2 | 0.1 | 4 5 91 | Ag 59%, In 23%, O 16% |
| 55.4 | 180.3 | A | 1.24 | 0.0 | 53 35 12 | Ag 38%, O 37%, In 22% |
| 66.2 | 151.1 | A | 15.1 | 0.1 | 17 29 55 | O 36%, Ag 33%, In 29% |
| 68.2 | 146.7 | A | 15.5 | 0.1 | 85 12 3 | In 63%, O 29% |
| 70.1 | 142.7 | A | 18.2 | 0.1 | 15 16 69 | O 56%, In 20%, Ag 17% |
| 79.9 | 125.2 | A | 17.6 | 0.1 | 99 0 1 | O 59%, Ag 19%; shifts NO₃ groups |
| 85.4 | 117.1 | A | 4.13 | 0.0 | 20 38 41 | Ag 43%, O 39% |
| 86.9 | 115.0 | A | 27.2 | 0.2 | 95 0 5 | O 54%, In 29% |
| 89.9 | 111.2 | A | 17.8 | 0.1 | 77 3 21 | O 58%, Ag 24% |
| 99.0 | 101.0 | A | 45.9 | 0.3 | 90 2 8 | Ag 47%, O 33%, In 16% |
| 108.8 | 91.9 | A | 36.2 | 0.3 | 31 5 64 | O 41%, In 31%, Ag 21% |
| 110.8 | 90.3 | A | 7.30 | 0.1 | 0 1 98 | O 62% |
| 116.7 | 85.7 | A | 2.75 | 0.0 | 0 99 1 | O 55%, Ag 22% |
| 120.1 | 83.3 | A | 3.15 | 0.0 | 12 6 82 | O 53%, In 32% |
| 121.7 | 82.2 | A | 2.50 | 0.0 | 88 1 10 | O 52%, In 32% |
| 127.5 | 78.4 | A | 0.699 | 0.0 | 18 7 74 | O 56%, In 19%, Ag 16% |
| 135.8 | 73.6 | A | 26.7 | 0.2 | 1 15 84 | O 53%, Ag 28% |
| 139.2 | 71.8 | A | 10.9 | 0.1 | 0 99 1 | O 67%, Ag 19% |
| 147.8 | 67.7 | A | 12.8 | 0.1 | 0 97 3 | O 70%, Ag 17% |
| 154.5 | 64.7 | A | 173 | 1.2 | 5 92 3 | O 71% |
| 158.9 | 62.9 | A | 43.0 | 0.3 | 5 93 2 | O 91%; turns NO₃ groups |
| 161.1 | 62.1 | A | 179 | 1.2 | 9 24 67 | O 81%; turns NO₃ groups |
| 163.2 | 61.3 | A | 13.1 | 0.1 | 0 20 79 | O 82% |
| 167.2 | 59.8 | A | 58.0 | 0.4 | 0 29 70 | O 72%; shifts NO₃ groups |
| 173.5 | 57.6 | A | 38.7 | 0.3 | 4 0 95 | O 79%; shifts NO₃ groups |
| 179.2 | 55.8 | A | 71.3 | 0.5 | 25 10 65 | O 87%; turns NO₃ groups |
| 188.1 | 53.2 | A | 7.22 | 0.0 | 88 6 5 | O 85%; turns NO₃ groups |
| 204.8 | 48.8 | A | 28.1 | 0.2 | 4 75 21 | O 85% |
| 212.4 | 47.1 | A | 5.67 | 0.0 | 17 2 81 | In 66%, O 29% |
| 215.8 | 46.3 | A | 10.6 | 0.1 | 12 81 7 | In 76%, O 22% |
| 232.2 | 43.1 | A | 17.6 | 0.1 | 13 87 0 | O 92%; turns NO₃ groups |
| 236.1 | 42.4 | A | 12.1 | 0.1 | 16 42 42 | O 78%, In 16%; turns NO₃ groups |
| 244.4 | 40.9 | A | 5.16 | 0.0 | 29 61 10 | O 92% |
| 250.3 | 40.0 | A | 24.4 | 0.2 | 1 99 0 | O 88%; turns NO₃ groups |
| 259.8 | 38.5 | A | 83.8 | 0.6 | 1 15 83 | O 73%, In 19%; stretches In–O |
| 274.5 | 36.4 | A | 57.9 | 0.4 | 9 6 86 | O 90% |
| 339.1 | 29.5 | A | 1.46 | 0.0 | 98 1 1 | O 100%; stretches In–O |
| 360.4 | 27.7 | A | 595 | 4.1 | 0 34 66 | O 86%; stretches In–O |
| 422.2 | 23.7 | A | 167 | 1.2 | 1 7 92 | O 93%; stretches In–O |
| 430.5 | 23.2 | A | 802 | 5.5 | 99 0 0 | O 84%, In 16%; stretches In–O |
| 458.8 | 21.8 | A | 202 | 1.4 | 1 78 21 | O 93%; stretches In–O |
| 493.9 | 20.2 | A | 578 | 4.0 | 0 82 17 | O 91%; stretches In–O |
| 519.2 | 19.3 | A | 561 | 3.9 | 99 0 1 | O 90%; stretches In–O |
| 578.5 | 17.3 | A | 42.0 | 0.3 | 96 3 1 | O 94%; stretches In–O |
| 614.3 | 16.3 | A | 642 | 4.4 | 1 99 1 | O 95%; stretches In–O |
| 700.0 | 14.3 | A | 0.913 | 0.0 | 31 56 13 | O 94%; bends NO₃ groups |
| 705.3 | 14.2 | A | 1.93 | 0.0 | 69 18 12 | O 93%; bends NO₃ groups |
| 708.6 | 14.1 | A | 1.22 | 0.0 | 1 69 30 | O 93%; bends NO₃ groups |
| 708.9 | 14.1 | A | 6.73 | 0.0 | 15 75 10 | O 94%; bends NO₃ groups |
| 713.3 | 14.0 | A | 1.58 | 0.0 | 19 1 80 | O 95%; stretches In–O |
| 716.7 | 14.0 | A | 1.35 | 0.0 | 38 2 60 | O 92%; bends NO₃ groups |
| 726.3 | 13.8 | A | 3.49 | 0.0 | 67 2 30 | O 93%; bends NO₃ groups |
| 750.3 | 13.3 | A | 1.54 | 0.0 | 14 73 13 | O 92%; bends NO₃ groups |
| 751.7 | 13.3 | A | 0.834 | 0.0 | 34 40 26 | O 90%; bends NO₃ groups |
| 786.0 | 12.7 | A | 7.56 | 0.1 | 92 6 2 | N 75%, O 25%; bends NO₃ groups |
| 786.2 | 12.7 | A | 13.1 | 0.1 | 98 0 2 | N 75%, O 25%; bends NO₃ groups |
| 788.2 | 12.7 | A | 15.8 | 0.1 | 79 21 0 | N 76%, O 24%; bends NO₃ groups |
| 791.1 | 12.6 | A | 15.5 | 0.1 | 94 1 5 | N 73%, O 27%; bends NO₃ groups |
| 1050.8 | 9.5 | A | 102 | 0.7 | 3 88 9 | O 95%; stretches N–O |
| 1068.2 | 9.4 | A | 27.9 | 0.2 | 1 13 86 | O 99%; stretches N–O symmetrically |
| 1074.7 | 9.3 | A | 21.9 | 0.2 | 13 7 80 | O 100%; stretches N–O symmetrically |
| 1077.4 | 9.3 | A | 48.3 | 0.3 | 6 14 80 | O 99%; stretches N–O symmetrically |
| 1308.9 | 7.6 | A | 1931 | 13.3 | 5 76 18 | N 68%, O 32%; stretches N–O out of phase |
| 1326.1 | 7.5 | A | 1693 | 11.7 | 15 40 46 | N 71%, O 29%; stretches N–O out of phase |
| 1347.7 | 7.4 | A | 2245 | 15.5 | 15 23 62 | N 71%, O 29%; stretches N–O out of phase |
| 1371.8 | 7.3 | A | 105 | 0.7 | 6 83 11 | N 71%, O 29%; stretches N–O out of phase |
| 1394.8 | 7.2 | A | 2661 | 18.4 | 5 65 30 | N 71%, O 29%; stretches N–O out of phase |
| 1410.0 | 7.1 | A | 310 | 2.1 | 11 61 27 | N 71%, O 29%; stretches N–O out of phase |
| 1436.9 | 7.0 | A | 236 | 1.6 | 58 1 41 | N 70%, O 30%; stretches N–O out of phase |
| 1459.0 | 6.9 | A | 243 | 1.7 | 31 9 60 | N 70%, O 30%; stretches N–O out of phase |

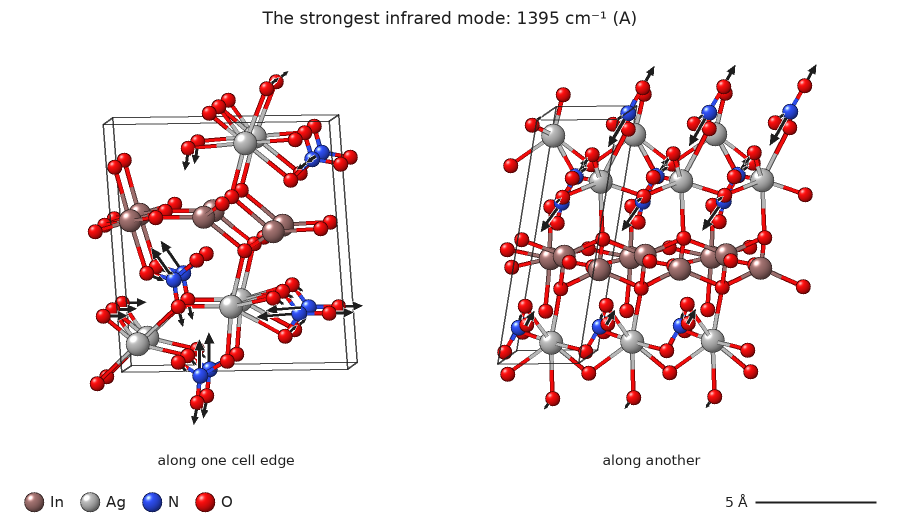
The strongest infrared mode of polymorph S10 of In3Ag3N4O16, at 1395 cm⁻¹ (A). Its kinetic energy and motion: N 71%, O 29%; stretches N–O out of phase. The arrows give the atoms' displacements, much enlarged and seen along two edges of the cell. Those under 15% of the largest are left out.

## The spectrum

A line's oscillator tensor is S(αβ) = 4π(e²/4πε₀) p(α) p(β)/V, with e²/4πε₀ = 14.400 eV Å and V = 320.37 Å³, times 521.47² to put it in cm⁻². With ε∞, from the permittivity's run, in the last row:

| cm⁻¹ | S xx | yy | zz | yz | xz | xy |
| --- | --- | --- | --- | --- | --- | --- |
| 29.0 | 267 | 286 | 633 | 425 | 411 | 276 |
| 35.1 | 49 | 63 | 9301 | 768 | -673 | -56 |
| 39.7 | 310 | 9 | 188 | 41 | 241 | 53 |
| 42.3 | 566 | 1 | 857 | -27 | -697 | 22 |
| 46.6 | 312 | 175 | 1 | -15 | -20 | 233 |
| 50.7 | 74 | 79 | 1603 | 357 | 345 | 77 |
| 55.4 | 104 | 67 | 24 | 40 | 50 | 84 |
| 66.2 | 392 | 677 | 1306 | -940 | 715 | -515 |
| 68.2 | 2088 | 284 | 72 | 143 | -388 | -770 |
| 70.1 | 434 | 468 | 1968 | 960 | 924 | 451 |
| 79.9 | 2742 | 2 | 30 | -7 | -288 | 67 |
| 85.4 | 133 | 250 | 269 | 259 | 189 | 182 |
| 86.9 | 4087 | 10 | 193 | -44 | -889 | 202 |
| 89.9 | 2149 | 76 | 583 | -211 | -1119 | 405 |
| 99.0 | 6507 | 113 | 609 | -262 | -1990 | 856 |
| 108.8 | 1780 | 280 | 3645 | 1011 | -2547 | -707 |
| 110.8 | 4 | 17 | 1129 | -138 | 69 | -8 |
| 116.7 | 0 | 430 | 2 | 33 | 0 | 1 |
| 120.1 | 58 | 32 | 406 | -114 | -154 | 43 |
| 121.7 | 348 | 4 | 41 | 14 | -120 | -39 |
| 127.5 | 20 | 8 | 82 | 26 | 41 | 13 |
| 135.8 | 30 | 631 | 3543 | 1495 | -326 | -137 |
| 139.2 | 0 | 1696 | 22 | 193 | 0 | 4 |
| 147.8 | 2 | 1944 | 63 | -350 | -12 | 64 |
| 154.5 | 1338 | 25082 | 826 | -4551 | -1051 | 5792 |
| 158.9 | 349 | 6280 | 140 | -937 | -221 | 1480 |
| 161.1 | 2449 | 6865 | 18849 | -11376 | 6794 | -4101 |
| 163.2 | 10 | 420 | 1628 | 827 | 126 | 64 |
| 167.2 | 34 | 2694 | 6415 | -4157 | 468 | -303 |
| 173.5 | 266 | 15 | 5813 | 295 | -1243 | -63 |
| 179.2 | 2813 | 1160 | 7255 | -2901 | -4517 | 1807 |
| 188.1 | 1006 | 72 | 59 | -65 | -244 | 270 |
| 204.8 | 196 | 3314 | 917 | 1743 | -424 | -806 |
| 212.4 | 148 | 18 | 728 | -115 | -328 | 52 |
| 215.8 | 195 | 1354 | 122 | -406 | -154 | 514 |
| 232.2 | 363 | 2395 | 10 | 152 | -59 | -932 |
| 236.1 | 296 | 806 | 805 | -805 | -488 | 489 |
| 244.4 | 237 | 496 | 80 | -199 | 138 | -343 |
| 250.3 | 50 | 3786 | 8 | -169 | 19 | -434 |
| 259.8 | 162 | 2042 | 10995 | -4739 | -1336 | 576 |
| 274.5 | 787 | 534 | 7805 | 2042 | -2478 | -648 |
| 339.1 | 226 | 2 | 2 | -2 | -22 | 19 |
| 360.4 | 29 | 31695 | 61940 | -44308 | -1346 | 963 |
| 422.2 | 249 | 1971 | 24151 | -6899 | 2452 | -701 |
| 430.5 | 125451 | 336 | 496 | 408 | -7886 | -6489 |
| 458.8 | 164 | 24920 | 6796 | 13013 | -1055 | -2021 |
| 493.9 | 336 | 75037 | 15644 | 34262 | 2291 | 5018 |
| 519.2 | 87313 | 397 | 642 | 505 | -7484 | -5890 |
| 578.5 | 6343 | 186 | 93 | 132 | 769 | 1087 |
| 614.3 | 623 | 99774 | 696 | 8335 | 658 | 7882 |
| 700.0 | 45 | 81 | 19 | 39 | -29 | -60 |
| 705.3 | 211 | 56 | 38 | -46 | 89 | -108 |
| 708.6 | 2 | 133 | 58 | -87 | -11 | 16 |
| 708.9 | 161 | 798 | 102 | -285 | -128 | 358 |
| 713.3 | 48 | 2 | 198 | 22 | -97 | -11 |
| 716.7 | 82 | 3 | 128 | 20 | -102 | -16 |
| 726.3 | 372 | 13 | 166 | -47 | -248 | 71 |
| 750.3 | 34 | 177 | 31 | -75 | -33 | 77 |
| 751.7 | 45 | 52 | 34 | -42 | -39 | 48 |
| 786.0 | 1095 | 72 | 24 | -42 | -162 | 281 |
| 786.2 | 2027 | 0 | 40 | 0 | -286 | 0 |
| 788.2 | 1970 | 523 | 3 | 41 | 80 | 1015 |
| 791.1 | 2278 | 32 | 125 | 63 | -533 | -269 |
| 1050.8 | 410 | 14131 | 1457 | 4538 | -773 | -2408 |
| 1068.2 | 30 | 575 | 3796 | -1477 | -336 | 131 |
| 1074.7 | 442 | 252 | 2748 | 833 | -1102 | -334 |
| 1077.4 | 457 | 1073 | 6074 | 2553 | -1667 | -701 |
| 1308.9 | 16064 | 232135 | 56031 | 114048 | -30001 | -61065 |
| 1326.1 | 39191 | 105831 | 121722 | -113499 | -69069 | 64403 |
| 1347.7 | 52738 | 81362 | 219597 | 133667 | -107615 | -65505 |
| 1371.8 | 1049 | 13762 | 1742 | 4896 | 1352 | 3799 |
| 1394.8 | 20123 | 271836 | 127224 | -185968 | -50597 | 73960 |
| 1410.0 | 5515 | 29970 | 13375 | -20021 | -8589 | 12856 |
| 1436.9 | 21640 | 387 | 15164 | 2422 | -18114 | -2893 |
| 1459.0 | 11771 | 3419 | 23122 | -8891 | -16497 | 6344 |
| ε∞ | 3.253 | 4.076 | 3.524 | -0.064 | -0.316 | 0.002 |

Each line is a damped oscillator, which adds S/(ω₀² − ω² − iγω) to ε∞. A harmonic calculation gives no γ, so for drawing and tabulating the curves it is set to 3 cm⁻¹ plus 2% of ω₀, which is a setting and not a result. The peaks' heights rest on that, and their areas don't. With the complex index N = √ε, the reflectivity at normal incidence is |(N − 1)/(N + 1)|² and the absorption coefficient is 4πω Im N, with ω in cm⁻¹. Where a line is strong enough for its longitudinal frequency to lie well above it compared with the damping, the real part of the permittivity along its polarisation is negative over much of the range between the two, so light of that polarisation is strongly reflected there (a reststrahlen band), with a peak reflectivity that depends on the assumed damping. The permittivity has off-diagonal entries, which mix the polarisations, so these curves from its diagonal are approximate.

| cm⁻¹ | ε xx (real, imaginary) | ε yy (real, imaginary) | ε zz (real, imaginary) | Reflectivity along x, y, z (%) | Mean absorption (cm⁻¹) |
| --- | --- | --- | --- | --- | --- |
| 20 | 9.18, 0.19 | 9.02, 0.14 | 22.01, 1.31 | 25.4 25.0 42.1 | 16.3 |
| 40 | 9.98, 3.86 | 8.31, 0.34 | -9.98, 12.80 | 29.1 23.5 65.9 | 717 |
| 60 | 10.23, 1.15 | 9.16, 0.55 | 4.67, 1.71 | 27.6 25.4 15.3 | 166 |
| 80 | 9.32, 9.42 | 7.92, 0.38 | 4.54, 1.04 | 35.9 22.7 13.8 | 574 |
| 100 | -2.64, 12.41 | 8.85, 0.47 | 7.19, 2.05 | 50.7 24.7 22.0 | 1351 |
| 120 | 1.61, 1.00 | 10.04, 0.78 | 5.68, 1.59 | 4.4 27.2 17.8 | 417 |
| 140 | 3.59, 0.30 | 13.80, 4.01 | 6.54, 2.23 | 9.7 34.4 20.8 | 612 |
| 160 | 4.01, 3.00 | -4.35, 18.89 | 14.71, 19.44 | 17.2 57.6 48.3 | 4255 |
| 180 | 2.82, 2.55 | 0.30, 1.90 | -3.66, 7.81 | 13.8 16.2 50.7 | 3078 |
| 200 | 3.28, 0.25 | 4.32, 1.20 | 1.62, 0.77 | 8.4 13.3 3.4 | 546 |
| 220 | 3.74, 0.18 | 3.73, 0.82 | 2.88, 0.44 | 10.2 10.7 7.0 | 357 |
| 240 | 3.97, 0.25 | 4.31, 1.02 | 4.32, 0.64 | 11.1 13.0 12.6 | 462 |
| 260 | 4.28, 0.18 | 3.70, 1.39 | 4.25, 5.54 | 12.2 11.7 25.5 | 1707 |
| 280 | 4.31, 0.19 | 4.40, 0.26 | 1.63, 1.56 | 12.3 12.6 7.8 | 785 |
| 300 | 4.70, 0.08 | 5.16, 0.15 | 3.81, 0.31 | 13.6 15.1 10.5 | 164 |
| 320 | 5.04, 0.10 | 5.85, 0.20 | 5.12, 0.36 | 14.7 17.2 15.1 | 193 |
| 340 | 5.41, 0.19 | 7.09, 0.58 | 7.39, 1.08 | 15.9 20.7 21.7 | 495 |
| 360 | 5.96, 0.21 | 5.89, 8.66 | 4.85, 16.85 | 17.6 33.5 47.0 | 6145 |
| 380 | 6.87, 0.36 | 3.54, 0.64 | 0.06, 1.19 | 20.1 9.8 16.2 | 1582 |
| 400 | 8.78, 0.93 | 4.96, 0.30 | 2.74, 0.63 | 24.7 14.5 6.7 | 693 |
| 420 | 15.01, 6.05 | 5.91, 0.66 | 4.08, 4.60 | 37.0 17.6 22.5 | 3377 |
| 440 | -6.59, 6.84 | 6.87, 0.71 | 1.59, 0.72 | 62.6 20.2 3.1 | 5994 |
| 460 | 0.17, 1.13 | 5.74, 4.76 | 2.17, 1.42 | 13.9 24.4 7.6 | 4019 |
| 480 | 2.73, 0.72 | 8.01, 2.50 | 3.03, 0.62 | 6.8 24.2 7.8 | 1669 |
| 500 | 5.36, 1.58 | -1.66, 6.33 | 1.29, 1.38 | 16.9 41.4 6.8 | 6092 |
| 520 | 0.33, 12.48 | 1.90, 0.86 | 2.16, 0.29 | 45.4 4.5 3.8 | 6245 |
| 540 | -1.34, 1.27 | 3.41, 0.38 | 2.55, 0.10 | 47.8 9.0 5.3 | 3162 |
| 560 | 0.64, 0.48 | 4.40, 0.35 | 2.80, 0.06 | 3.0 12.7 6.4 | 907 |
| 580 | 1.03, 0.91 | 5.54, 0.62 | 2.96, 0.06 | 4.0 16.5 7.0 | 1367 |
| 600 | 1.43, 0.21 | 7.94, 2.45 | 3.10, 0.05 | 1.0 24.0 7.6 | 1336 |
| 620 | 1.77, 0.15 | -1.43, 6.81 | 3.14, 0.07 | 2.1 41.0 7.8 | 5515 |
| 640 | 2.04, 0.08 | 0.93, 0.90 | 3.24, 0.03 | 3.1 4.2 8.2 | 1240 |
| 660 | 2.24, 0.06 | 2.21, 0.32 | 3.32, 0.02 | 4.0 4.1 8.5 | 373 |
| 680 | 2.40, 0.05 | 2.82, 0.18 | 3.39, 0.02 | 4.7 6.5 8.8 | 217 |
| 700 | 2.54, 0.07 | 3.19, 0.16 | 3.46, 0.04 | 5.2 8.0 9.0 | 222 |
| 720 | 2.61, 0.08 | 3.36, 0.11 | 3.47, 0.05 | 5.6 8.6 9.1 | 205 |
| 740 | 2.70, 0.06 | 3.56, 0.08 | 3.52, 0.03 | 5.9 9.5 9.3 | 139 |
| 760 | 2.83, 0.08 | 3.70, 0.07 | 3.56, 0.02 | 6.5 10.0 9.4 | 147 |
| 780 | 2.98, 0.31 | 3.84, 0.07 | 3.61, 0.02 | 7.2 10.5 9.6 | 374 |
| 800 | 2.56, 0.22 | 3.90, 0.06 | 3.64, 0.02 | 5.4 10.7 9.7 | 295 |
| 820 | 2.71, 0.06 | 4.00, 0.04 | 3.68, 0.02 | 6.0 11.1 9.9 | 111 |
| 840 | 2.80, 0.03 | 4.09, 0.04 | 3.72, 0.02 | 6.4 11.4 10.1 | 81.1 |
| 860 | 2.86, 0.02 | 4.17, 0.04 | 3.76, 0.02 | 6.6 11.7 10.2 | 72.5 |
| 880 | 2.91, 0.02 | 4.24, 0.04 | 3.80, 0.02 | 6.8 12.0 10.4 | 70.0 |
| 900 | 2.96, 0.02 | 4.31, 0.04 | 3.84, 0.02 | 7.0 12.2 10.5 | 70.8 |
| 920 | 2.99, 0.01 | 4.38, 0.04 | 3.88, 0.02 | 7.1 12.5 10.7 | 73.9 |
| 940 | 3.03, 0.01 | 4.45, 0.04 | 3.92, 0.03 | 7.3 12.7 10.8 | 79.6 |
| 960 | 3.06, 0.01 | 4.53, 0.05 | 3.97, 0.03 | 7.4 13.0 11.0 | 88.8 |
| 980 | 3.09, 0.01 | 4.61, 0.05 | 4.02, 0.03 | 7.5 13.3 11.2 | 104 |
| 1000 | 3.12, 0.01 | 4.71, 0.07 | 4.08, 0.04 | 7.7 13.6 11.4 | 132 |
| 1020 | 3.15, 0.02 | 4.85, 0.12 | 4.16, 0.06 | 7.8 14.1 11.7 | 204 |
| 1040 | 3.18, 0.03 | 5.02, 0.37 | 4.27, 0.12 | 7.9 14.7 12.1 | 521 |
| 1060 | 3.20, 0.04 | 4.56, 0.44 | 4.34, 0.30 | 8.0 13.2 12.4 | 819 |
| 1080 | 3.20, 0.05 | 4.67, 0.20 | 4.02, 0.44 | 8.0 13.5 11.4 | 764 |
| 1100 | 3.23, 0.03 | 4.83, 0.12 | 4.07, 0.15 | 8.1 14.0 11.4 | 323 |
| 1120 | 3.27, 0.02 | 4.98, 0.11 | 4.22, 0.10 | 8.3 14.5 11.9 | 251 |
| 1140 | 3.31, 0.02 | 5.14, 0.12 | 4.35, 0.09 | 8.4 15.1 12.4 | 258 |
| 1160 | 3.35, 0.03 | 5.32, 0.13 | 4.48, 0.10 | 8.6 15.6 12.9 | 296 |
| 1180 | 3.40, 0.03 | 5.52, 0.17 | 4.64, 0.12 | 8.8 16.3 13.4 | 360 |
| 1200 | 3.45, 0.04 | 5.78, 0.22 | 4.82, 0.15 | 9.0 17.0 14.0 | 462 |
| 1220 | 3.53, 0.06 | 6.12, 0.30 | 5.05, 0.21 | 9.3 18.0 14.8 | 624 |
| 1240 | 3.62, 0.08 | 6.60, 0.45 | 5.37, 0.30 | 9.7 19.4 15.8 | 906 |
| 1260 | 3.76, 0.13 | 7.34, 0.78 | 5.85, 0.47 | 10.2 21.4 17.3 | 1463 |
| 1280 | 3.98, 0.26 | 8.57, 1.72 | 6.60, 0.91 | 11.1 24.7 19.6 | 2866 |
| 1300 | 4.26, 0.70 | 9.54, 5.48 | 7.60, 2.42 | 12.4 30.4 23.3 | 7930 |
| 1320 | 4.01, 1.46 | 4.27, 6.91 | 6.86, 4.97 | 12.8 29.4 26.2 | 14616 |
| 1340 | 3.24, 1.70 | 3.03, 4.68 | 4.52, 6.48 | 11.3 22.6 28.2 | 16197 |
| 1360 | 2.35, 1.10 | 3.10, 3.40 | 0.62, 4.41 | 6.7 17.6 26.3 | 14820 |
| 1380 | 2.73, 0.65 | 4.63, 4.50 | 2.08, 2.92 | 6.7 22.6 15.3 | 11672 |
| 1400 | 2.66, 0.75 | 0.25, 6.63 | 0.68, 3.53 | 6.7 34.6 22.2 | 18901 |
| 1420 | 2.71, 0.56 | -0.80, 2.50 | 0.61, 1.57 | 6.5 30.9 11.3 | 13156 |
| 1440 | 2.58, 0.69 | 0.42, 1.03 | 1.21, 1.11 | 6.3 9.4 5.0 | 7645 |
| 1460 | 2.43, 0.48 | 1.19, 0.61 | 1.35, 0.93 | 5.2 1.9 3.8 | 4900 |
| 1480 | 2.48, 0.20 | 1.67, 0.36 | 1.53, 0.44 | 5.0 2.1 1.8 | 2345 |
| 1500 | 2.61, 0.10 | 2.04, 0.24 | 1.86, 0.24 | 5.6 3.2 2.5 | 1277 |
| 1520 | 2.70, 0.06 | 2.30, 0.18 | 2.10, 0.16 | 5.9 4.3 3.4 | 842 |
| 1540 | 2.77, 0.04 | 2.50, 0.14 | 2.28, 0.12 | 6.2 5.1 4.1 | 612 |
| 1560 | 2.82, 0.03 | 2.66, 0.11 | 2.41, 0.09 | 6.4 5.8 4.7 | 472 |
| 1580 | 2.86, 0.03 | 2.79, 0.09 | 2.52, 0.07 | 6.6 6.3 5.2 | 378 |
| 1600 | 2.89, 0.02 | 2.90, 0.07 | 2.61, 0.06 | 6.7 6.8 5.5 | 311 |
| 1620 | 2.91, 0.02 | 2.99, 0.06 | 2.68, 0.05 | 6.8 7.2 5.8 | 262 |
| 1640 | 2.94, 0.01 | 3.07, 0.05 | 2.74, 0.04 | 6.9 7.5 6.1 | 224 |
| 1660 | 2.96, 0.01 | 3.14, 0.05 | 2.80, 0.04 | 7.0 7.7 6.3 | 194 |
| 1680 | 2.97, 0.01 | 3.20, 0.04 | 2.84, 0.03 | 7.1 8.0 6.5 | 171 |
| 1700 | 2.99, 0.01 | 3.25, 0.04 | 2.89, 0.03 | 7.1 8.2 6.7 | 152 |

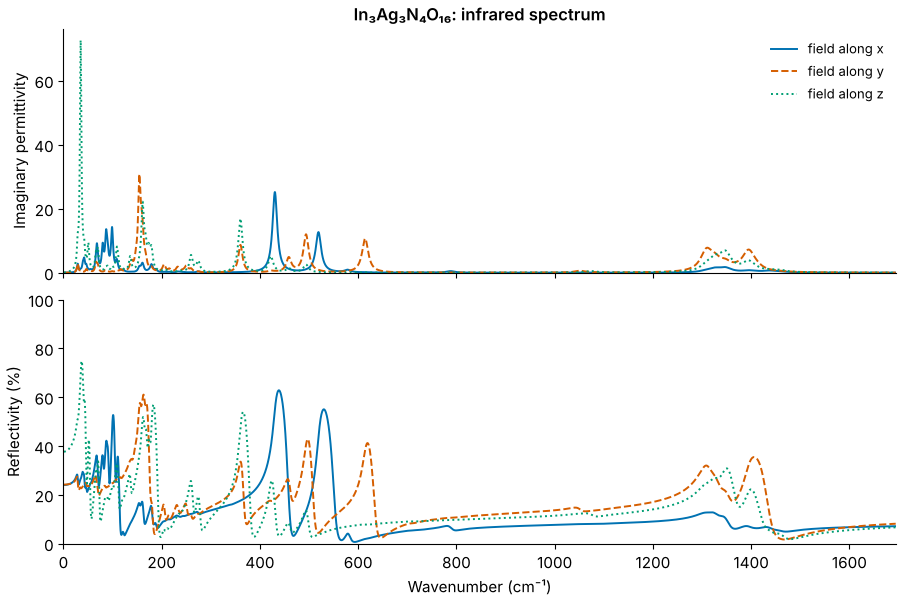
The imaginary permittivity (top) and the reflectivity at normal incidence (bottom) of polymorph S10 of In3Ag3N4O16, for light polarised along each Cartesian axis. Each line has an assumed width of 3 cm⁻¹ plus 2% of its frequency.

Without damping, the widest bands of negative permittivity are 519–552 cm⁻¹ along x; 1410–1436 cm⁻¹ along y; 361–381 cm⁻¹ along z.

## Error bars

The whole strength is 14472 ± 7 km/mol per formula unit. Worked out again, it changes by 6.3 with the Born charges raised by the program's estimate of their error.

The error bars are numerical, and rounded up. They leave out the functional's own error, which is usually the larger, and all effects of temperature.

## Limits

Widths are assumed. Overtones, combinations, free carriers and the shifts that a powder's grains cause are left out.
